# Raman spectra of a single crystal: BeXe5Cl12, polymorph S42

The nominal charges in BeXe5Cl12 are Be +2, Xe +2 and Cl -1.

The modes are from r²SCAN+rVV10, and the response to a field from r²SCAN, in our DFT code.

A single crystal shows a mode's Raman tensor entry by entry. With the laser polarised along i and the analyser along j, a line's area goes as the square of the entry ij, summed over a degenerate mode's partners, times (ν₀ − ν)⁴ (n + 1)/ν, as in a powder. The tensors are those calculated for the Raman spectrum, in the Cartesian axes of the relaxed cell, and are printed in its log.

The largest area is that of the mode at 14 cm⁻¹ (A) in the geometry xy, where the squared entry is 0.1254 Å⁴/amu. With that as 100, at 532 nm and 300 K, the areas are:

| cm⁻¹ | Symmetry | xx | yy | zz | yz | xz | xy |
| --- | --- | --- | --- | --- | --- | --- | --- |
| 12.9 | A | 10.1 | 0.7 | 2.6 | 23.7 | 1.0 | 95.4 |
| 13.8 | A | 92.3 | 16.7 | 0.0 | 2.1 | 0.2 | 100.0 |
| 16.7 | A | 11.8 | 14.4 | 13.4 | 4.3 | 1.3 | 5.1 |
| 18.4 | A | 21.0 | 0.8 | 4.4 | 2.2 | 1.3 | 0.6 |
| 19.4 | A | 4.5 | 11.5 | 0.6 | 32.3 | 18.6 | 0.0 |
| 19.9 | A | 0.3 | 18.3 | 8.1 | 0.0 | 22.5 | 3.4 |
| 22.0 | A | 0.9 | 0.3 | 12.2 | 0.7 | 1.7 | 18.3 |
| 23.4 | A | 6.6 | 2.8 | 0.0 | 12.1 | 0.0 | 0.9 |
| 23.9 | A | 33.8 | 9.5 | 0.0 | 7.7 | 2.0 | 8.2 |
| 24.5 | A | 0.2 | 4.5 | 0.1 | 8.6 | 3.2 | 3.3 |
| 25.2 | A | 1.6 | 2.1 | 3.9 | 14.4 | 7.4 | 2.4 |
| 25.7 | A | 0.1 | 2.3 | 3.0 | 0.7 | 6.4 | 1.0 |
| 26.4 | A | 13.4 | 0.6 | 5.7 | 2.2 | 0.0 | 0.1 |
| 27.6 | A | 2.4 | 2.6 | 2.7 | 0.0 | 3.6 | 1.1 |
| 29.5 | A | 0.0 | 0.1 | 2.9 | 4.1 | 0.0 | 0.1 |
| 30.3 | A | 0.2 | 0.6 | 1.5 | 12.8 | 1.5 | 3.0 |
| 30.8 | A | 0.4 | 1.9 | 4.0 | 4.2 | 0.2 | 1.8 |
| 31.4 | A | 2.6 | 4.5 | 0.1 | 4.1 | 1.8 | 0.1 |
| 32.0 | A | 8.3 | 0.1 | 1.4 | 0.8 | 0.0 | 17.4 |
| 33.0 | A | 8.0 | 2.5 | 1.7 | 4.3 | 2.2 | 3.5 |
| 34.2 | A | 3.1 | 0.2 | 1.2 | 4.7 | 0.1 | 0.2 |
| 34.5 | A | 3.3 | 0.0 | 0.1 | 2.3 | 0.7 | 1.7 |
| 35.9 | A | 2.2 | 2.5 | 6.1 | 6.9 | 0.2 | 3.0 |
| 37.0 | A | 0.2 | 4.8 | 0.1 | 0.3 | 1.9 | 0.1 |
| 37.8 | A | 0.0 | 6.3 | 16.6 | 0.1 | 1.7 | 6.0 |
| 38.9 | A | 1.4 | 1.6 | 2.2 | 7.5 | 10.9 | 0.0 |
| 39.4 | A | 7.1 | 1.7 | 1.1 | 0.2 | 0.6 | 8.1 |
| 40.4 | A | 4.6 | 2.4 | 1.9 | 3.1 | 10.9 | 8.0 |
| 41.8 | A | 10.5 | 3.2 | 0.6 | 1.1 | 3.6 | 5.2 |
| 42.6 | A | 4.6 | 7.4 | 3.3 | 1.0 | 1.2 | 1.6 |
| 43.2 | A | 1.0 | 5.7 | 2.1 | 9.3 | 0.5 | 2.0 |
| 44.3 | A | 0.4 | 10.8 | 0.1 | 1.4 | 10.3 | 2.1 |
| 45.1 | A | 0.4 | 10.3 | 5.1 | 1.4 | 3.2 | 2.4 |
| 46.8 | A | 1.4 | 0.1 | 2.4 | 3.1 | 1.2 | 2.5 |
| 47.4 | A | 1.9 | 1.3 | 1.0 | 11.7 | 1.3 | 0.5 |
| 47.6 | A | 0.5 | 2.1 | 1.4 | 0.0 | 0.6 | 0.0 |
| 48.7 | A | 2.1 | 0.9 | 0.7 | 2.8 | 1.0 | 4.6 |
| 49.1 | A | 2.6 | 2.3 | 0.1 | 2.1 | 0.3 | 8.8 |
| 50.2 | A | 7.4 | 5.1 | 7.2 | 3.4 | 2.8 | 0.0 |
| 50.7 | A | 0.4 | 1.7 | 0.4 | 9.9 | 0.1 | 5.7 |
| 51.9 | A | 7.1 | 1.3 | 3.0 | 3.3 | 7.9 | 0.1 |
| 53.2 | A | 11.1 | 4.5 | 0.1 | 0.0 | 2.7 | 2.0 |
| 54.3 | A | 2.8 | 0.9 | 0.1 | 0.8 | 0.5 | 4.3 |
| 56.1 | A | 1.6 | 35.9 | 0.2 | 1.7 | 1.0 | 3.8 |
| 56.7 | A | 11.7 | 1.0 | 3.0 | 0.2 | 4.1 | 2.6 |
| 58.1 | A | 0.6 | 4.9 | 8.2 | 5.0 | 0.2 | 5.1 |
| 59.2 | A | 8.1 | 12.1 | 0.2 | 0.6 | 2.7 | 0.3 |
| 60.0 | A | 4.2 | 2.8 | 3.1 | 0.8 | 5.7 | 0.7 |
| 60.8 | A | 0.6 | 20.2 | 2.4 | 4.4 | 2.3 | 33.6 |
| 62.0 | A | 0.6 | 2.7 | 9.6 | 3.5 | 6.6 | 3.7 |
| 62.9 | A | 0.5 | 10.6 | 1.4 | 2.0 | 1.0 | 0.8 |
| 63.1 | A | 5.9 | 0.1 | 1.2 | 2.8 | 0.5 | 0.6 |
| 65.3 | A | 0.2 | 1.3 | 2.9 | 0.1 | 2.9 | 0.6 |
| 66.1 | A | 13.0 | 0.0 | 0.2 | 1.3 | 5.1 | 1.9 |
| 66.9 | A | 5.5 | 0.8 | 0.9 | 0.5 | 0.0 | 15.3 |
| 68.2 | A | 11.5 | 0.5 | 2.7 | 0.2 | 2.3 | 0.0 |
| 70.8 | A | 14.0 | 0.2 | 0.0 | 0.4 | 0.9 | 0.0 |
| 72.7 | A | 0.2 | 5.2 | 0.2 | 0.0 | 0.2 | 0.3 |
| 73.4 | A | 1.5 | 1.6 | 0.0 | 0.5 | 1.3 | 2.6 |
| 74.5 | A | 4.9 | 0.1 | 1.4 | 3.6 | 9.0 | 5.1 |
| 75.8 | A | 0.0 | 4.1 | 7.9 | 0.0 | 3.2 | 2.1 |
| 76.5 | A | 0.2 | 2.2 | 8.5 | 7.6 | 1.5 | 3.8 |
| 76.9 | A | 0.8 | 0.1 | 13.5 | 0.7 | 2.5 | 1.1 |
| 80.1 | A | 0.3 | 0.0 | 0.6 | 1.6 | 0.1 | 3.3 |
| 80.8 | A | 9.5 | 0.4 | 3.3 | 0.2 | 0.6 | 0.5 |
| 83.1 | A | 7.5 | 4.2 | 2.3 | 6.5 | 1.5 | 5.7 |
| 83.7 | A | 1.6 | 0.0 | 0.9 | 0.1 | 0.7 | 1.5 |
| 89.1 | A | 0.2 | 0.0 | 0.3 | 0.7 | 0.0 | 2.2 |
| 92.6 | A | 2.2 | 1.0 | 10.7 | 1.4 | 7.7 | 0.0 |
| 93.2 | A | 0.1 | 0.8 | 0.0 | 0.0 | 0.3 | 0.5 |
| 96.5 | A | 7.6 | 0.2 | 4.1 | 0.1 | 7.0 | 3.8 |
| 97.8 | A | 1.0 | 6.8 | 2.2 | 5.1 | 4.1 | 4.0 |
| 99.4 | A | 0.1 | 0.2 | 0.1 | 0.0 | 0.8 | 0.1 |
| 99.8 | A | 0.0 | 0.5 | 0.8 | 0.1 | 1.1 | 4.1 |
| 100.8 | A | 1.4 | 12.2 | 0.0 | 2.1 | 2.7 | 4.4 |
| 104.2 | A | 0.3 | 0.0 | 1.5 | 0.9 | 0.8 | 0.7 |
| 110.5 | A | 1.6 | 1.1 | 1.5 | 0.7 | 1.2 | 4.9 |
| 112.0 | A | 0.1 | 2.4 | 2.5 | 3.0 | 1.9 | 0.8 |
| 115.1 | A | 13.3 | 16.6 | 5.4 | 11.7 | 0.1 | 0.3 |
| 116.5 | A | 1.2 | 1.1 | 1.0 | 0.0 | 1.3 | 2.9 |
| 125.1 | A | 11.0 | 10.3 | 7.2 | 4.7 | 3.0 | 0.0 |
| 141.4 | A | 0.0 | 0.3 | 0.1 | 2.5 | 0.0 | 0.1 |
| 166.9 | A | 0.0 | 0.2 | 0.0 | 0.0 | 0.0 | 0.0 |
| 168.3 | A | 0.0 | 0.1 | 0.0 | 0.0 | 0.0 | 0.0 |
| 173.0 | A | 0.1 | 0.3 | 0.0 | 0.2 | 0.1 | 0.5 |
| 175.4 | A | 0.1 | 0.0 | 0.0 | 0.0 | 0.4 | 0.1 |
| 281.7 | A | 0.0 | 0.1 | 0.0 | 0.0 | 0.0 | 0.0 |
| 286.5 | A | 0.0 | 0.7 | 0.2 | 0.0 | 0.0 | 0.1 |
| 336.1 | A | 1.2 | 3.0 | 2.3 | 0.0 | 0.0 | 0.0 |
| 420.5 | A | 0.0 | 0.2 | 0.0 | 0.0 | 0.0 | 0.2 |
| 426.4 | A | 0.0 | 0.0 | 0.0 | 0.0 | 0.3 | 0.2 |
| 488.2 | A | 66.0 | 36.4 | 8.7 | 12.3 | 8.3 | 24.5 |
| 490.9 | A | 0.2 | 0.3 | 0.1 | 0.1 | 0.0 | 0.0 |
| 495.6 | A | 41.8 | 14.6 | 3.3 | 4.6 | 8.9 | 19.5 |
| 499.9 | A | 22.6 | 28.5 | 3.0 | 17.0 | 7.4 | 38.0 |
| 500.8 | A | 48.3 | 19.8 | 19.4 | 24.0 | 20.9 | 40.5 |
| 505.0 | A | 18.3 | 20.3 | 13.6 | 4.4 | 15.1 | 9.2 |
| 506.8 | A | 42.1 | 46.7 | 17.8 | 15.6 | 22.8 | 24.0 |
| 515.9 | A | 19.3 | 13.0 | 6.2 | 5.4 | 10.0 | 14.3 |
| 524.0 | A | 11.7 | 24.7 | 9.7 | 10.3 | 7.5 | 13.2 |
| 533.7 | A | 28.2 | 5.9 | 14.2 | 0.0 | 11.2 | 0.2 |
| 533.9 | A | 0.1 | 0.5 | 3.0 | 0.6 | 1.3 | 4.0 |
| 616.1 | A | 0.0 | 0.0 | 0.0 | 0.0 | 0.0 | 0.0 |
| 622.6 | A | 0.1 | 0.1 | 0.0 | 0.2 | 0.0 | 0.0 |
| 701.1 | A | 0.0 | 0.3 | 0.1 | 0.0 | 0.0 | 0.1 |

The polar modes' values are for transverse waves, and a geometry that makes a longitudinal or an oblique wave would shift them.

The Raman tensors are static ones, which hold for a laser well below the crystal's electronic transitions. On its k-mesh, r²SCAN+rVV10 gives a gap of 2.74 eV and a smallest direct gap of 2.80 eV. The r²SCAN run for the field gives a gap of 2.72 eV on its own mesh. HSE06 gives 4.13 eV, on the mesh of its run in a field. The laser's 2.33 eV is 0.39 eV below the smallest calculated gap, where the approach to resonance can already strengthen some lines more than others.

These gaps are only a guide to where absorption starts, since semilocal functionals tend to make gaps too small, a k-mesh can miss the band edges, and excitons are left out. The modes' frequencies and symmetries don't depend on the laser, but the strengths are those of scattering far from resonance, and a spectrum measured with this laser may have different ones.

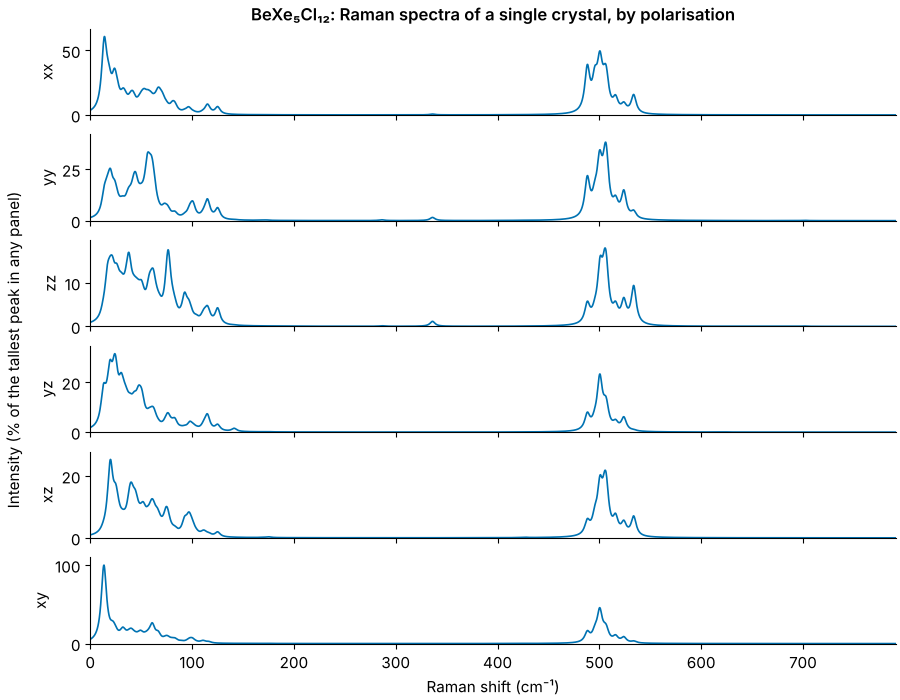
The Raman spectra of a single crystal of polymorph S42 of BeXe5Cl12 at 532 nm and 300 K, with resonance left out. Each panel's two letters are the Cartesian axes along which the incoming and the scattered light are polarised, and each has its own scale. Lines are drawn 6 cm⁻¹ wide.
